# Inelastic neutron scattering: HfMo3F22, polymorph S2

The nominal charges in HfMo3F22 are Hf +4, Mo +6 and F -1.

The phonons here are calculated in the learned interatomic potential that was used for the structure search.

A neutron that creates a phonon loses that phonon's energy, so the scattering at each momentum transfer Q maps the spectrum. For one mode of angular frequency ω and eigenvector e, the strength is |Σ b·exp(−Q·U·Q/2)·(Q·e)/√m|²·(n + 1)·ħ/(2ω). Σ runs over the primitive cell's N atoms, b is the natural element's coherent scattering length in pymatgen's table, U the atom's mean square displacement, m its mass and n the mode's occupation. The dynamical matrix is taken at Q with the atoms' positions in its phases, so e already holds the phase factor through which the atoms interfere. S(Q, E) is the sum of the strengths in an energy bin, averaged over the directions of Q, and divided by N and by the bin's width. Modes under 0.1 THz are left out.

## Polymorph S2

The phonons are the learned potential's, from a supercell of 3120 atoms. In each of 40 shells of Q, 0.25 1/Å thick, 100 vectors were drawn at random. The table gives S(Q, E) in thousandths of fm² per meV and atom, averaged over ranges of Q in 1/Å. Empty rows are skipped. Below the optical modes the scattering comes from few of the vectors, and is the least sure. Warming fills the low modes, but its thermal factor also weakens every one-phonon line, so the warm spectrum can lie under the cold one at high energies.

| Energy (meV) | 20 K, Q 0 to 2 | 20 K, Q 2 to 4 | 20 K, Q 4 to 6 | 20 K, Q 6 to 8 | 20 K, Q 8 to 10 | 300 K, Q 2 to 10 |
| --- | --- | --- | --- | --- | --- | --- |
| 0.0 to 2.6 | 3.8 | 34.8 | 155.5 | 201.5 | 230.8 | 431.7 |
| 2.6 to 5.2 | 10.4 | 96.8 | 298.3 | 442.5 | 571.6 | 543.6 |
| 5.2 to 7.8 | 14.1 | 129.9 | 341.5 | 508.9 | 642.6 | 409.3 |
| 7.8 to 10.4 | 5.8 | 105.9 | 245.4 | 390.6 | 520.9 | 211.8 |
| 10.4 to 13.0 | 1.1 | 22.9 | 49.8 | 82.0 | 103.8 | 39.7 |
| 13.0 to 15.6 | 2.2 | 23.4 | 56.3 | 91.6 | 122.2 | 45.2 |
| 15.6 to 18.1 | 4.9 | 59.2 | 127.1 | 211.8 | 262.1 | 71.3 |
| 18.1 to 20.7 | 4.6 | 32.7 | 73.1 | 128.0 | 164.0 | 41.6 |
| 20.7 to 23.3 | 0.7 | 6.1 | 12.9 | 22.5 | 29.7 | 10.0 |
| 23.3 to 25.9 | 0.8 | 5.9 | 13.5 | 23.9 | 31.4 | 8.6 |
| 25.9 to 28.5 | 0.2 | 1.1 | 2.8 | 5.6 | 7.8 | 2.0 |
| 28.5 to 31.1 | 0.9 | 6.2 | 16.1 | 27.6 | 36.0 | 7.3 |
| 31.1 to 33.7 | 3.8 | 24.9 | 58.7 | 101.8 | 133.1 | 23.9 |
| 33.7 to 36.3 | 1.2 | 6.5 | 16.0 | 27.1 | 36.6 | 6.6 |
| 36.3 to 38.9 | 2.6 | 10.7 | 27.1 | 47.2 | 63.6 | 8.9 |
| 38.9 to 41.5 | 6.6 | 20.6 | 56.5 | 99.2 | 129.5 | 18.9 |
| 41.5 to 44.1 | 0.2 | 2.3 | 5.5 | 9.1 | 13.2 | 3.5 |
| 44.1 to 46.7 | 0.2 | 1.0 | 2.5 | 4.5 | 6.3 | 1.6 |
| 46.7 to 49.2 | 0.4 | 2.0 | 4.8 | 8.2 | 11.6 | 3.0 |
| 49.2 to 51.8 | 0.0 | 0.3 | 0.6 | 1.3 | 2.0 | 0.5 |
| 54.4 to 57.0 | 0.0 | 0.0 | 0.0 | 0.0 | 0.1 | 0.0 |
| 57.0 to 59.6 | 0.1 | 0.6 | 1.7 | 2.7 | 4.5 | 1.0 |
| 59.6 to 62.2 | 0.3 | 1.5 | 4.4 | 7.3 | 10.5 | 2.5 |
| 62.2 to 64.8 | 0.3 | 1.5 | 4.0 | 7.2 | 11.3 | 2.5 |
| 64.8 to 67.4 | 0.2 | 0.7 | 1.9 | 3.6 | 4.5 | 1.1 |
| 77.8 to 80.3 | 0.1 | 2.0 | 4.9 | 8.1 | 10.9 | 1.7 |
| 80.3 to 82.9 | 0.8 | 11.6 | 28.3 | 46.7 | 63.9 | 10.0 |
| 82.9 to 85.5 | 0.2 | 1.1 | 2.4 | 4.1 | 6.3 | 1.1 |
| 85.5 to 88.1 | 0.3 | 1.6 | 3.9 | 6.6 | 8.9 | 1.5 |
| 88.1 to 90.7 | 1.0 | 5.8 | 13.2 | 21.7 | 34.8 | 4.8 |
| 90.7 to 93.3 | 2.1 | 6.0 | 16.5 | 30.4 | 42.5 | 5.8 |
| 93.3 to 95.9 | 0.3 | 1.7 | 4.0 | 6.5 | 10.0 | 1.4 |
| 95.9 to 98.5 | 0.4 | 2.4 | 5.3 | 8.2 | 13.5 | 1.9 |
| 98.5 to 101.1 | 0.1 | 0.2 | 0.5 | 0.8 | 1.0 | 0.2 |

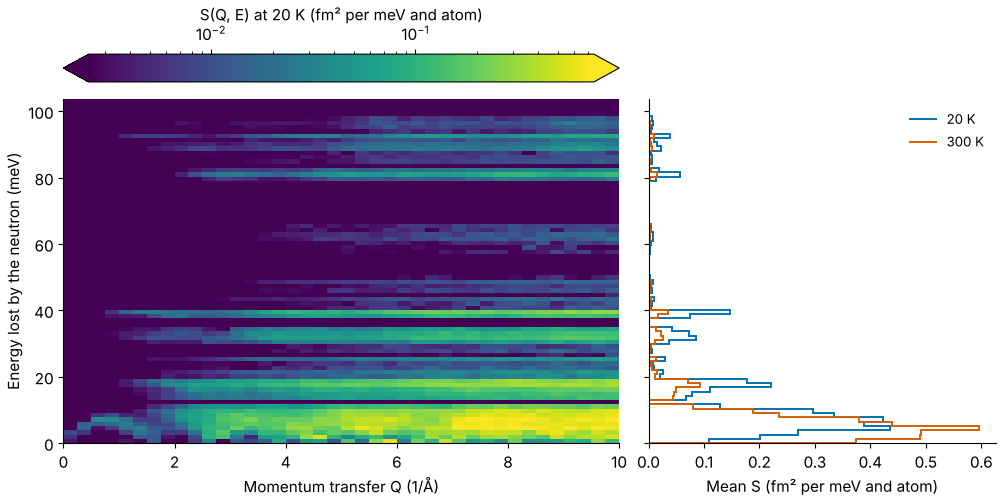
The coherent one-phonon scattering by a powder of S2 at 20 K (left, on a logarithmic scale), and its mean over Q from 2 to 10 1/Å at two temperatures (right). The speckle comes from sampling 100 vectors in each shell of Q.

These are the peaks of the mean spectrum at 20 K. A peak is a bin, 1.30 meV wide, that stands over three combined standard errors above the dip between it and any higher one. The search starts after the first bin that lies wholly above 0.1 THz, and at most the ten highest are listed.

| Energy (meV) | THz | S (fm² per meV and atom) | Standard error of S over ten batches of directions |
| --- | --- | --- | --- |
| 4.5 | 1.10 | 0.4358 | ±0.0072 |
| 17.5 | 4.23 | 0.2200 | ±0.0030 |
| 21.4 | 5.17 | 0.0258 | ±0.0005 |
| 25.3 | 6.11 | 0.0292 | ±0.0006 |
| 31.7 | 7.68 | 0.0862 | ±0.0019 |
| 39.5 | 9.56 | 0.1476 | ±0.0018 |
| 43.4 | 10.50 | 0.0096 | ±0.0004 |
| 81.0 | 19.58 | 0.0570 | ±0.0011 |
| 88.8 | 21.46 | 0.0224 | ±0.0008 |
| 92.7 | 22.40 | 0.0380 | ±0.0006 |

## Limits

As a test, six supercells were drawn from the harmonic phonons' own distribution of displacements, with zero-point motion. This is the rms force that the harmonic constants miss in them, as a share of the whole, at the first of 100, 300 and 600 K where it passes 40%. The test's supercell is smaller than the phonons', and has harmonic constants of its own. A large share need not shift an element's mean frequency much.

| T (K) | All atoms of S2 | F | Mo | Hf |
| --- | --- | --- | --- | --- |
| 300 | 45% | 50% | 34% | 36% |

The bars cover the sampling alone. Incoherent scattering, absorption, scattering by several phonons and the modes' widths are left out, as is which Q and E an instrument can reach. With the force constants interpolated between the supercell's own wave vectors, S2 has imaginary modes down to 0.70i THz, which are left out of any sum that meets them. At q = (−1/21, −5/21, −2/21) in the conventional cell's reciprocal axes, interpolation gives 0.70i THz, and a supercell that holds that wave vector gives 0.32 THz. So that mode is an artefact of the interpolation. False softness tends to overstate the atoms' thermal motion, and makes other values that hang on the lowest modes less sure. In S2 45% of the rms force at 300 K isn't harmonic, so its values at that temperature and above are rough. No separate long-range electric term is added to the phonons, so the splitting of longitudinal from transverse optical modes is missing at Γ and rough near it.
